# Phonon polaritons: Mg3Ga2B4O12, polymorph F2

The nominal charges in Mg3Ga2B4O12 are Mg +2, Ga +3, B +3 and O -2.

The state of this polymorph that was run is F2-1.

The modes are from r²SCAN+rVV10, and the response to a field from r²SCAN, in our DFT code.

Light and a polar vibration of the same frequency mix into a phonon polariton. Its wave vector is k = 2πν√ε(ν), where ε(ν) is ε∞ plus each mode's S/(ν₀² − ν²). The strengths S follow from the Born charges and the modes, and are printed in the log of the infrared spectrum.

With ε∞ of 3.204, 3.204 and 2.924 along x, y and z, and without damping, these give the following. A dash marks a negative permittivity, at which no wave travels. Only the diagonal is used, which is approximate in a crystal of this low symmetry.

| cm⁻¹ | ε xx | ε yy | ε zz | k/2π along x, y, z's fields (cm⁻¹) |
| --- | --- | --- | --- | --- |
| 20.4 | 8.67 | 8.65 | 8.87 | 60 60 61 |
| 40.4 | 8.74 | 8.72 | 8.98 | 119 119 121 |
| 60.4 | 8.87 | 8.85 | 9.16 | 180 180 183 |
| 80.4 | 9.08 | 9.06 | 9.45 | 242 242 247 |
| 100.4 | 9.49 | 9.45 | 9.87 | 309 309 315 |
| 120.4 | 11.16 | 10.99 | 10.51 | 402 399 390 |
| 140.4 | 8.81 | 8.95 | 11.58 | 417 420 478 |
| 160.4 | 29.77 | 23.21 | 32.84 | 875 773 919 |
| 180.4 | 9.58 | 10.24 | 18.09 | 558 577 767 |
| 200.4 | 11.75 | 12.20 | 14.14 | 687 700 754 |
| 220.4 | 12.92 | 12.07 | 15.16 | 792 766 858 |
| 240.4 | 23.92 | 20.37 | 21.35 | 1176 1085 1111 |
| 260.4 | 22.30 | -14.88 | -70.65 | 1230 – – |
| 280.4 | -2.39 | -0.21 | -34.26 | – – – |
| 300.4 | 1.32 | -4.70 | -8.43 | 345 – – |
| 320.4 | 5.78 | -19.93 | -3.35 | 770 – – |
| 340.4 | 10.61 | 6.80 | 0.28 | 1109 888 179 |
| 360.4 | 19.69 | 21.71 | 1.76 | 1599 1679 478 |
| 380.4 | 12.54 | 15.24 | 1.09 | 1347 1485 398 |
| 400.4 | -2.78 | 16.48 | 6.05 | – 1625 985 |
| 420.4 | -10.40 | 34.46 | 1.46 | – 2468 507 |
| 440.4 | 14.86 | -24.58 | 4.74 | 1698 – 959 |
| 460.4 | -7.56 | -7.58 | 3.02 | – – 800 |
| 480.4 | -2.89 | -2.85 | -4.03 | – – – |
| 500.4 | -0.82 | -0.86 | 4.37 | – – 1046 |
| 520.4 | 0.05 | 0.07 | 1.89 | 113 137 715 |
| 540.4 | 0.88 | 0.89 | 2.61 | 507 510 873 |
| 560.4 | 1.49 | 1.50 | 3.17 | 684 685 998 |
| 580.4 | 1.98 | 1.99 | 3.72 | 818 819 1120 |
| 600.4 | 2.43 | 2.44 | 4.36 | 936 938 1254 |
| 620.4 | 2.89 | 2.91 | 5.21 | 1055 1057 1416 |
| 640.4 | 3.58 | 3.51 | 6.68 | 1212 1201 1656 |
| 660.4 | 4.61 | 5.02 | 8.77 | 1418 1479 1955 |
| 680.4 | 10.31 | 5.07 | 15.24 | 2184 1532 2656 |
| 700.4 | -0.06 | -0.16 | 866.69 | – – 20620 |
| 720.4 | 2.07 | 2.04 | -11.36 | 1036 1028 – |
| 740.4 | 2.53 | 2.52 | -4.48 | 1178 1177 – |
| 760.4 | 2.93 | 2.92 | -2.22 | 1303 1298 – |
| 780.4 | 3.22 | 3.18 | -0.99 | 1400 1391 – |
| 800.4 | 3.37 | 3.37 | -0.28 | 1469 1468 – |
| 820.4 | 3.56 | 3.55 | 0.22 | 1548 1546 383 |
| 840.4 | 3.73 | 3.72 | 0.58 | 1624 1621 642 |
| 860.4 | 3.91 | 3.89 | 0.87 | 1701 1697 802 |
| 880.4 | 4.09 | 4.07 | 1.11 | 1780 1775 927 |
| 900.4 | 4.31 | 4.27 | 1.35 | 1870 1860 1045 |
| 920.4 | 3.79 | 3.96 | 3.78 | 1793 1831 1790 |
| 940.4 | 4.63 | 4.59 | 1.25 | 2023 2015 1053 |
| 960.4 | 4.24 | 4.43 | 1.50 | 1978 2021 1178 |
| 980.4 | 4.76 | 4.80 | 1.64 | 2140 2148 1255 |
| 1000.4 | 5.05 | 5.08 | 1.74 | 2248 2254 1318 |
| 1020.4 | 5.35 | 5.38 | 1.82 | 2361 2366 1377 |
| 1040.4 | 5.70 | 5.73 | 1.89 | 2485 2490 1431 |
| 1060.4 | 6.14 | 6.16 | 1.96 | 2627 2632 1483 |
| 1080.4 | 6.70 | 6.72 | 2.02 | 2796 2802 1534 |
| 1100.4 | 7.47 | 7.51 | 2.07 | 3007 3015 1583 |
| 1120.4 | 8.65 | 8.70 | 2.12 | 3295 3305 1631 |
| 1140.4 | 10.83 | 10.94 | 2.17 | 3753 3772 1679 |
| 1160.4 | 18.72 | 19.55 | 2.22 | 5020 5131 1729 |
| 1180.4 | 9.90 | 9.63 | 2.26 | 3714 3663 1774 |
| 1200.4 | 4.95 | 14.37 | 2.31 | 2671 4551 1825 |
| 1220.4 | -19.43 | 10.18 | 2.50 | – 3895 1931 |
| 1240.4 | -7.45 | -13.72 | 2.15 | – – 1817 |
| 1260.4 | 2.95 | 16.61 | 2.40 | 2166 5137 1952 |
| 1280.4 | -25.21 | -22.87 | 2.23 | – – 1910 |
| 1300.4 | 19.26 | -0.72 | 2.43 | 5706 – 2027 |
| 1320.4 | 183.05 | 12.55 | 28.79 | 17865 4678 7085 |
| 1340.4 | -3.12 | -0.63 | 2.30 | – – 2033 |
| 1360.4 | -1.80 | -0.39 | 2.24 | – – 2034 |
| 1380.4 | -1.15 | -5.61 | 2.39 | – – 2134 |
| 1400.4 | -0.32 | -0.98 | 2.42 | – – 2177 |
| 1420.4 | 0.12 | -0.15 | 2.44 | 496 – 2219 |
| 1440.4 | 0.45 | 0.31 | 2.46 | 968 800 2259 |
| 1460.4 | 0.71 | 0.63 | 2.48 | 1234 1156 2298 |
| 1480.4 | 0.93 | 0.87 | 2.49 | 1426 1382 2337 |
| 1500.4 | 1.11 | 1.07 | 2.51 | 1579 1550 2376 |
| 1520.4 | 1.26 | 1.23 | 2.52 | 1706 1687 2414 |
| 1540.4 | 1.39 | 1.37 | 2.53 | 1817 1804 2453 |
| 1560.4 | 1.51 | 1.49 | 2.55 | 1916 1905 2490 |
| 1580.4 | 1.61 | 1.60 | 2.56 | 2005 1997 2528 |
| 1600.4 | 1.70 | 1.69 | 2.57 | 2086 2080 2565 |
| 1620.4 | 1.78 | 1.77 | 2.58 | 2162 2158 2603 |
| 1640.4 | 1.85 | 1.85 | 2.59 | 2234 2230 2640 |
| 1660.4 | 1.92 | 1.92 | 2.60 | 2301 2298 2677 |
| 1680.4 | 1.98 | 1.98 | 2.61 | 2365 2363 2714 |
| 1700.4 | 2.04 | 2.03 | 2.62 | 2427 2425 2751 |
| 1720.4 | 2.09 | 2.08 | 2.63 | 2486 2484 2787 |
| 1740.4 | 2.13 | 2.13 | 2.63 | 2543 2541 2824 |
| 1760.4 | 2.18 | 2.18 | 2.64 | 2598 2597 2861 |
| 1780.4 | 2.22 | 2.22 | 2.65 | 2652 2651 2897 |

Where some of the whole tensor's principal values are negative and others positive the crystal is hyperbolic, and guides light on cones. These are the ranges over which the number of negative values stays the same, leaving out those narrower than 3 cm⁻¹:

| From (cm⁻¹) | To (cm⁻¹) | Signs |
| --- | --- | --- |
| 260 | 264 | one principal value negative |
| 265 | 268 | two negative |
| 269 | 272 | one principal value negative |
| 285 | 288 | one principal value negative |
| 294 | 298 | two negative |
| 312 | 319 | one principal value negative |
| 327 | 330 | one principal value negative |
| 355 | 360 | one principal value negative |
| 376 | 380 | one principal value negative |
| 387 | 392 | two negative |
| 399 | 402 | one principal value negative |
| 423 | 428 | one principal value negative |
| 431 | 437 | two negative |
| 441 | 447 | two negative |
| 464 | 468 | all three negative |
| 472 | 475 | all three negative |
| 476 | 479 | two negative |
| 480 | 484 | all three negative |
| 485 | 502 | two negative |
| 508 | 518 | two negative |
| 693 | 699 | two negative |
| 702 | 706 | one principal value negative |
| 707 | 736 | one principal value negative |
| 737 | 810 | one principal value negative |
| 1168 | 1171 | one principal value negative |
| 1173 | 1176 | one principal value negative |
| 1190 | 1194 | one principal value negative |
| 1195 | 1199 | one principal value negative |
| 1206 | 1210 | one principal value negative |
| 1218 | 1228 | one principal value negative |
| 1228 | 1233 | two negative |
| 1234 | 1253 | two negative |
| 1262 | 1267 | one principal value negative |
| 1268 | 1279 | one principal value negative |
| 1279 | 1292 | two negative |
| 1292 | 1303 | one principal value negative |
| 1307 | 1312 | one principal value negative |
| 1313 | 1319 | two negative |
| 1321 | 1346 | two negative |
| 1346 | 1360 | one principal value negative |
| 1361 | 1364 | one principal value negative |
| 1365 | 1368 | one principal value negative |
| 1370 | 1375 | one principal value negative |
| 1376 | 1413 | two negative |
| 1414 | 1426 | one principal value negative |

A flat face binds a surface polariton near where ε rises through −1, and a small sphere resonates where it rises through −2. Taking each axis as if it were isotropic, and leaving out crossings that lie within 1 cm⁻¹ of a mode with strength along that axis:

| Axis | ε = −1 (cm⁻¹) | ε = −2 (cm⁻¹) |
| --- | --- | --- |
| x | 270, 275, 281, 285, 311, 343, 386, 392, 401, 414, 440, 498, 691, 698, 1168, 1175, 1199, 1224, 1253, 1276, 1291, 1319, 1370, 1382 | 269, 275, 280, 284, 310, 343, 386, 392, 400, 414, 440, 488, 691, 697, 1168, 1175, 1199, 1223, 1250, 1276, 1289, 1319, 1353, 1377 |
| y | 129, 261, 268, 275, 280, 297, 321, 331, 340, 343, 386, 392, 409, 429, 437, 499, 674, 690, 698, 1169, 1175, 1193, 1195, 1208, 1219, 1254, 1271, 1276, 1300, 1308, 1336, 1370, 1400 | 129, 261, 268, 275, 297, 321, 339, 386, 392, 409, 429, 437, 488, 690, 697, 1169, 1175, 1193, 1208, 1219, 1253, 1271, 1275, 1298, 1327, 1369, 1390 |
| z | 190, 231, 255, 267, 329, 332, 340, 344, 348, 358, 409, 460, 463, 470, 474, 482, 504, 780 | 190, 231, 255, 263, 267, 288, 326, 343, 357, 409, 460, 469, 473, 481, 503, 763 |

With a break of under 0.5 cm⁻¹ taken as none, the widest band in which ε is under −1 is 1320.5–1367.4 cm⁻¹ along x, 457.4–498.7 cm⁻¹ along y and 700.7–780.2 cm⁻¹ along z. Such a band can end within 1 cm⁻¹ of a mode, and so at a crossing that the table leaves out.

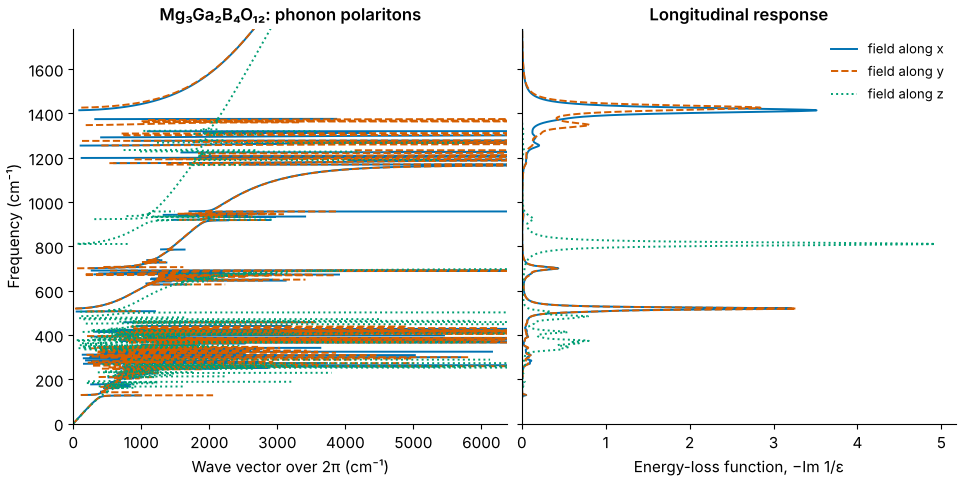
Left: the dispersion of light in polymorph F2 of Mg3Ga2B4O12, without damping, for a field along each Cartesian axis. No wave travels where a curve is missing. Right: the energy-loss function with the assumed widths, which peaks at the longitudinal frequencies.

The widest ranges over which it is hyperbolic without a break, on a grid with steps of 0.30 cm⁻¹, are 1268–1426, 689–810 and 1215–1256 cm⁻¹.
